# Local structure and the atoms' vibrations: Sr5Ti9Hg3PbO27, polymorph F3

The nominal charges in Sr5Ti9Hg3PbO27 are Sr +2, Ti +4, Hg +2, Pb +2 and O -2.

The phonons here are calculated in the learned interatomic potential that was used for the structure search.

Total scattering and X-ray absorption fine structure see distances between atoms, blurred by vibration. Neighbours tend to move together, so the blur is less than their separate motions would give. For two atoms joined by the unit vector d, the mean square relative displacement is σ² = d·U₁·d + d·U₂·d − 2⟨(d·u₁)(d·u₂)⟩, where U is an atom's own mean square displacement and the last term is summed over all the phonons with their phases.

Polymorph F3 is an ensemble of orderings. This covers ordering F3-13 (P1, 45 atoms) and ordering F3-1 (P1, 45 atoms), which stand for 53% and 42% of its weight at 300 K, each for itself and for any uncalculated orderings that are assigned to it.

## Ordering F3-13

The phonons are the learned potential's, from a supercell of 3510 atoms and a mesh of 10×6×4 wave vectors. Distances are those of its static structure, with no thermal expansion.

### Near contacts

Each row is a set of contacts that symmetry makes equal, in the first shell of its two elements. Two elements are listed if their shortest distance is within 1.25 times the larger of their nearest-neighbour distances. A shell ends at the widest gap in their distances that begins within 1.35 times the shortest. σ² is in Å². The last column is the share of the two atoms' separate motion at 300 K that their moving together removes.

| Pair | Length (Å) | In the primitive cell | σ² at 20 K | σ² at 100 K | σ² at 200 K | σ² at 300 K | σ² at 450 K | σ² at 600 K | Correlation |
| --- | --- | --- | --- | --- | --- | --- | --- | --- | --- |
| Ti–O | 1.812 | 1 | 0.0024 | 0.0025 | 0.0028 | 0.0033 | 0.0042 | 0.0052 | 55% |
| Ti–O | 1.828 | 1 | 0.0025 | 0.0025 | 0.0028 | 0.0033 | 0.0042 | 0.0051 | 53% |
| Ti–O | 1.833 | 1 | 0.0026 | 0.0028 | 0.0033 | 0.0040 | 0.0052 | 0.0065 | 47% |
| Ti–O | 1.834 | 1 | 0.0025 | 0.0026 | 0.0029 | 0.0034 | 0.0043 | 0.0053 | 57% |
| Ti–O | 1.838 | 1 | 0.0025 | 0.0026 | 0.0029 | 0.0033 | 0.0042 | 0.0052 | 53% |
| Ti–O | 1.843 | 1 | 0.0026 | 0.0027 | 0.0030 | 0.0036 | 0.0046 | 0.0057 | 50% |
| Ti–O | 1.846 | 1 | 0.0026 | 0.0026 | 0.0029 | 0.0034 | 0.0044 | 0.0055 | 50% |
| Ti–O | 1.856 | 1 | 0.0026 | 0.0027 | 0.0031 | 0.0037 | 0.0047 | 0.0059 | 46% |
| Ti–O | 1.862 | 1 | 0.0031 | 0.0035 | 0.0045 | 0.0057 | 0.0078 | 0.0100 | 39% |
| Ti–O | 1.865 | 1 | 0.0028 | 0.0029 | 0.0033 | 0.0039 | 0.0051 | 0.0064 | 46% |
| Ti–O | 1.897 | 1 | 0.0032 | 0.0034 | 0.0041 | 0.0051 | 0.0069 | 0.0088 | 38% |
| Ti–O | 1.899 | 1 | 0.0033 | 0.0038 | 0.0050 | 0.0064 | 0.0089 | 0.0114 | 25% |
| Ti–O | 1.901 | 1 | 0.0032 | 0.0034 | 0.0041 | 0.0052 | 0.0069 | 0.0088 | 42% |
| Ti–O | 1.904 | 1 | 0.0034 | 0.0040 | 0.0053 | 0.0069 | 0.0095 | 0.0123 | 25% |
| Ti–O | 1.908 | 1 | 0.0031 | 0.0033 | 0.0041 | 0.0051 | 0.0069 | 0.0088 | 29% |
| Ti–O | 1.910 | 1 | 0.0030 | 0.0032 | 0.0037 | 0.0046 | 0.0061 | 0.0077 | 43% |
| Ti–O | 1.911 | 1 | 0.0034 | 0.0039 | 0.0050 | 0.0065 | 0.0089 | 0.0115 | 35% |
| Ti–O | 1.930 | 1 | 0.0032 | 0.0033 | 0.0040 | 0.0049 | 0.0065 | 0.0083 | 41% |
| Ti–O | 1.931 | 1 | 0.0034 | 0.0039 | 0.0050 | 0.0065 | 0.0090 | 0.0116 | 16% |
| Ti–O | 1.931 | 1 | 0.0035 | 0.0041 | 0.0055 | 0.0071 | 0.0099 | 0.0128 | 19% |
| Ti–O | 1.937 | 1 | 0.0038 | 0.0045 | 0.0062 | 0.0082 | 0.0115 | 0.0150 | 15% |
| Ti–O | 1.941 | 1 | 0.0035 | 0.0042 | 0.0056 | 0.0073 | 0.0102 | 0.0131 | 19% |
| Ti–O | 1.942 | 1 | 0.0035 | 0.0041 | 0.0055 | 0.0072 | 0.0099 | 0.0129 | 16% |
| Ti–O | 1.944 | 1 | 0.0033 | 0.0037 | 0.0047 | 0.0059 | 0.0081 | 0.0104 | 17% |
| Ti–O | 1.945 | 1 | 0.0034 | 0.0037 | 0.0046 | 0.0058 | 0.0079 | 0.0101 | 34% |
| Ti–O | 1.946 | 1 | 0.0035 | 0.0039 | 0.0051 | 0.0066 | 0.0090 | 0.0116 | 17% |
| Ti–O | 1.946 | 1 | 0.0034 | 0.0039 | 0.0052 | 0.0067 | 0.0093 | 0.0119 | 27% |
| Ti–O | 1.950 | 1 | 0.0037 | 0.0043 | 0.0059 | 0.0077 | 0.0107 | 0.0139 | 15% |
| Ti–O | 1.953 | 1 | 0.0037 | 0.0043 | 0.0059 | 0.0077 | 0.0108 | 0.0139 | 19% |
| Ti–O | 1.953 | 1 | 0.0033 | 0.0035 | 0.0042 | 0.0053 | 0.0071 | 0.0091 | 31% |
| Ti–O | 1.964 | 1 | 0.0039 | 0.0045 | 0.0061 | 0.0081 | 0.0113 | 0.0147 | 13% |
| Ti–O | 1.968 | 1 | 0.0035 | 0.0039 | 0.0051 | 0.0066 | 0.0091 | 0.0118 | 20% |
| Ti–O | 1.970 | 1 | 0.0040 | 0.0048 | 0.0067 | 0.0089 | 0.0125 | 0.0163 | 7% |
| Ti–O | 1.985 | 1 | 0.0038 | 0.0045 | 0.0061 | 0.0080 | 0.0112 | 0.0145 | 14% |
| Ti–O | 1.985 | 1 | 0.0037 | 0.0040 | 0.0050 | 0.0064 | 0.0088 | 0.0113 | 34% |
| Ti–O | 2.005 | 1 | 0.0039 | 0.0045 | 0.0060 | 0.0079 | 0.0110 | 0.0143 | 19% |
| Ti–O | 2.011 | 1 | 0.0033 | 0.0036 | 0.0043 | 0.0054 | 0.0073 | 0.0094 | 28% |
| Ti–O | 2.022 | 1 | 0.0033 | 0.0035 | 0.0044 | 0.0055 | 0.0074 | 0.0095 | 27% |
| Ti–O | 2.029 | 1 | 0.0033 | 0.0036 | 0.0043 | 0.0054 | 0.0074 | 0.0094 | 20% |
| Ti–O | 2.041 | 1 | 0.0032 | 0.0034 | 0.0041 | 0.0050 | 0.0067 | 0.0086 | 24% |
| Ti–O | 2.042 | 1 | 0.0042 | 0.0050 | 0.0069 | 0.0092 | 0.0130 | 0.0169 | 1% |
| Ti–O | 2.052 | 1 | 0.0033 | 0.0035 | 0.0042 | 0.0053 | 0.0071 | 0.0090 | 24% |
| Ti–O | 2.053 | 1 | 0.0035 | 0.0038 | 0.0049 | 0.0063 | 0.0086 | 0.0111 | 22% |
| Ti–O | 2.055 | 1 | 0.0039 | 0.0047 | 0.0065 | 0.0087 | 0.0122 | 0.0159 | 9% |
| Ti–O | 2.064 | 1 | 0.0040 | 0.0045 | 0.0059 | 0.0077 | 0.0108 | 0.0139 | 18% |
| Ti–O | 2.069 | 1 | 0.0041 | 0.0047 | 0.0064 | 0.0085 | 0.0120 | 0.0155 | 13% |
| Ti–O | 2.085 | 1 | 0.0034 | 0.0036 | 0.0045 | 0.0057 | 0.0077 | 0.0098 | 20% |
| Ti–O | 2.105 | 1 | 0.0037 | 0.0039 | 0.0048 | 0.0061 | 0.0083 | 0.0107 | 23% |
| Ti–O | 2.108 | 1 | 0.0034 | 0.0037 | 0.0046 | 0.0058 | 0.0079 | 0.0102 | 20% |
| Ti–O | 2.118 | 1 | 0.0040 | 0.0045 | 0.0060 | 0.0079 | 0.0111 | 0.0144 | 6% |
| Ti–O | 2.126 | 1 | 0.0041 | 0.0048 | 0.0064 | 0.0085 | 0.0119 | 0.0155 | 13% |
| Ti–O | 2.128 | 1 | 0.0038 | 0.0041 | 0.0052 | 0.0066 | 0.0091 | 0.0118 | 21% |
| Ti–O | 2.136 | 1 | 0.0045 | 0.0054 | 0.0075 | 0.0101 | 0.0144 | 0.0187 | 3% |
| Ti–O | 2.157 | 1 | 0.0038 | 0.0042 | 0.0055 | 0.0071 | 0.0099 | 0.0128 | 9% |
| Sr–O | 2.499 | 1 | 0.0039 | 0.0042 | 0.0053 | 0.0069 | 0.0096 | 0.0124 | 41% |
| Sr–O | 2.500 | 1 | 0.0040 | 0.0043 | 0.0055 | 0.0071 | 0.0099 | 0.0129 | 41% |
| Sr–O | 2.513 | 1 | 0.0041 | 0.0044 | 0.0058 | 0.0076 | 0.0107 | 0.0138 | 42% |
| Sr–O | 2.524 | 1 | 0.0041 | 0.0045 | 0.0059 | 0.0077 | 0.0108 | 0.0141 | 37% |
| Sr–O | 2.535 | 1 | 0.0042 | 0.0046 | 0.0060 | 0.0080 | 0.0112 | 0.0145 | 40% |
| Sr–O | 2.543 | 1 | 0.0042 | 0.0046 | 0.0060 | 0.0079 | 0.0110 | 0.0143 | 40% |
| Sr–O | 2.549 | 1 | 0.0043 | 0.0047 | 0.0063 | 0.0083 | 0.0117 | 0.0152 | 33% |
| Sr–O | 2.571 | 1 | 0.0046 | 0.0052 | 0.0072 | 0.0097 | 0.0138 | 0.0180 | 32% |
| Sr–O | 2.581 | 1 | 0.0045 | 0.0050 | 0.0067 | 0.0090 | 0.0127 | 0.0165 | 31% |
| Sr–O | 2.584 | 1 | 0.0047 | 0.0052 | 0.0072 | 0.0097 | 0.0137 | 0.0179 | 32% |
| Sr–O | 2.586 | 1 | 0.0047 | 0.0053 | 0.0074 | 0.0100 | 0.0141 | 0.0185 | 28% |
| Sr–O | 2.592 | 1 | 0.0046 | 0.0052 | 0.0071 | 0.0096 | 0.0136 | 0.0178 | 29% |
| Sr–O | 2.594 | 1 | 0.0045 | 0.0050 | 0.0067 | 0.0090 | 0.0127 | 0.0166 | 33% |
| Sr–O | 2.595 | 1 | 0.0049 | 0.0055 | 0.0078 | 0.0106 | 0.0151 | 0.0197 | 27% |
| Sr–O | 2.604 | 1 | 0.0049 | 0.0057 | 0.0080 | 0.0109 | 0.0156 | 0.0205 | 25% |
| Sr–O | 2.616 | 1 | 0.0048 | 0.0055 | 0.0077 | 0.0105 | 0.0149 | 0.0195 | 24% |
| Sr–O | 2.623 | 1 | 0.0050 | 0.0057 | 0.0081 | 0.0111 | 0.0159 | 0.0208 | 23% |
| Sr–O | 2.624 | 1 | 0.0048 | 0.0054 | 0.0075 | 0.0101 | 0.0144 | 0.0188 | 25% |
| Sr–O | 2.632 | 1 | 0.0051 | 0.0059 | 0.0085 | 0.0116 | 0.0165 | 0.0217 | 26% |
| Sr–O | 2.647 | 1 | 0.0052 | 0.0061 | 0.0089 | 0.0123 | 0.0176 | 0.0231 | 21% |
| Sr–O | 2.662 | 1 | 0.0051 | 0.0060 | 0.0087 | 0.0119 | 0.0171 | 0.0224 | 18% |
| Sr–O | 2.662 | 1 | 0.0054 | 0.0064 | 0.0095 | 0.0132 | 0.0190 | 0.0249 | 13% |
| Sr–O | 2.669 | 1 | 0.0052 | 0.0062 | 0.0090 | 0.0124 | 0.0177 | 0.0233 | 12% |
| Sr–O | 2.681 | 1 | 0.0055 | 0.0066 | 0.0098 | 0.0136 | 0.0197 | 0.0258 | 12% |
| Sr–O | 2.694 | 1 | 0.0056 | 0.0070 | 0.0105 | 0.0147 | 0.0212 | 0.0279 | 9% |
| Sr–O | 2.695 | 1 | 0.0052 | 0.0062 | 0.0091 | 0.0125 | 0.0179 | 0.0236 | 13% |
| Sr–O | 2.727 | 1 | 0.0057 | 0.0070 | 0.0106 | 0.0148 | 0.0214 | 0.0282 | 10% |
| Sr–O | 2.728 | 1 | 0.0056 | 0.0068 | 0.0102 | 0.0142 | 0.0206 | 0.0270 | 7% |
| Sr–O | 2.742 | 1 | 0.0061 | 0.0077 | 0.0118 | 0.0166 | 0.0241 | 0.0317 | 9% |
| Sr–O | 2.746 | 1 | 0.0056 | 0.0069 | 0.0103 | 0.0144 | 0.0207 | 0.0273 | 9% |
| Sr–O | 2.747 | 1 | 0.0057 | 0.0070 | 0.0105 | 0.0146 | 0.0212 | 0.0278 | 6% |
| Sr–O | 2.765 | 1 | 0.0058 | 0.0072 | 0.0110 | 0.0153 | 0.0222 | 0.0292 | 5% |
| Sr–O | 2.778 | 1 | 0.0053 | 0.0064 | 0.0094 | 0.0130 | 0.0187 | 0.0246 | 5% |
| Sr–O | 2.779 | 1 | 0.0055 | 0.0068 | 0.0102 | 0.0142 | 0.0205 | 0.0269 | 4% |
| Sr–O | 2.783 | 1 | 0.0057 | 0.0071 | 0.0108 | 0.0151 | 0.0219 | 0.0288 | 7% |
| Sr–O | 2.794 | 1 | 0.0051 | 0.0063 | 0.0093 | 0.0128 | 0.0185 | 0.0242 | 5% |
| Sr–O | 2.798 | 1 | 0.0061 | 0.0078 | 0.0122 | 0.0171 | 0.0249 | 0.0328 | −1% |
| Sr–O | 2.799 | 1 | 0.0058 | 0.0074 | 0.0113 | 0.0159 | 0.0230 | 0.0303 | 3% |
| Sr–O | 2.803 | 1 | 0.0060 | 0.0074 | 0.0113 | 0.0159 | 0.0230 | 0.0303 | 6% |
| Sr–O | 2.806 | 1 | 0.0057 | 0.0071 | 0.0108 | 0.0151 | 0.0219 | 0.0288 | 3% |
| Sr–O | 2.807 | 1 | 0.0065 | 0.0085 | 0.0135 | 0.0191 | 0.0279 | 0.0368 | −3% |
| Sr–O | 2.808 | 1 | 0.0057 | 0.0069 | 0.0104 | 0.0145 | 0.0210 | 0.0276 | 7% |
| Sr–O | 2.810 | 1 | 0.0053 | 0.0064 | 0.0095 | 0.0132 | 0.0190 | 0.0249 | 6% |
| Sr–O | 2.818 | 1 | 0.0064 | 0.0082 | 0.0128 | 0.0181 | 0.0263 | 0.0347 | −2% |
| Sr–O | 2.823 | 1 | 0.0057 | 0.0071 | 0.0108 | 0.0150 | 0.0218 | 0.0286 | 0% |
| Sr–O | 2.827 | 1 | 0.0061 | 0.0079 | 0.0122 | 0.0172 | 0.0250 | 0.0330 | −1% |
| Sr–O | 2.844 | 1 | 0.0054 | 0.0066 | 0.0098 | 0.0136 | 0.0197 | 0.0258 | 3% |
| Sr–O | 2.847 | 1 | 0.0055 | 0.0068 | 0.0103 | 0.0143 | 0.0207 | 0.0272 | −3% |
| Sr–O | 2.854 | 1 | 0.0058 | 0.0073 | 0.0113 | 0.0158 | 0.0229 | 0.0301 | 1% |
| Sr–O | 2.881 | 1 | 0.0060 | 0.0075 | 0.0114 | 0.0160 | 0.0231 | 0.0305 | −2% |
| Sr–O | 2.899 | 1 | 0.0056 | 0.0070 | 0.0107 | 0.0149 | 0.0216 | 0.0284 | −2% |
| Sr–O | 2.905 | 1 | 0.0056 | 0.0070 | 0.0106 | 0.0147 | 0.0213 | 0.0280 | −3% |
| Sr–O | 2.910 | 1 | 0.0056 | 0.0070 | 0.0106 | 0.0149 | 0.0215 | 0.0283 | −4% |
| Sr–O | 2.911 | 1 | 0.0064 | 0.0083 | 0.0131 | 0.0185 | 0.0270 | 0.0356 | −5% |
| Sr–O | 2.936 | 1 | 0.0057 | 0.0072 | 0.0111 | 0.0155 | 0.0225 | 0.0296 | −5% |
| Sr–O | 2.997 | 1 | 0.0070 | 0.0101 | 0.0165 | 0.0237 | 0.0347 | 0.0459 | −12% |
| Sr–O | 3.002 | 1 | 0.0064 | 0.0084 | 0.0132 | 0.0187 | 0.0272 | 0.0359 | −5% |
| Sr–O | 3.052 | 1 | 0.0057 | 0.0074 | 0.0114 | 0.0160 | 0.0233 | 0.0307 | −7% |
| Sr–O | 3.316 | 1 | 0.0050 | 0.0065 | 0.0100 | 0.0139 | 0.0200 | 0.0263 | −5% |
| Sr–O | 3.321 | 1 | 0.0051 | 0.0067 | 0.0102 | 0.0142 | 0.0205 | 0.0270 | −3% |
| Hg–O | 2.168 | 1 | 0.0031 | 0.0033 | 0.0041 | 0.0052 | 0.0071 | 0.0092 | 57% |
| Hg–O | 2.170 | 1 | 0.0031 | 0.0034 | 0.0042 | 0.0053 | 0.0073 | 0.0094 | 55% |
| Hg–O | 2.180 | 1 | 0.0032 | 0.0035 | 0.0044 | 0.0056 | 0.0077 | 0.0100 | 55% |
| Hg–O | 2.191 | 1 | 0.0034 | 0.0038 | 0.0048 | 0.0063 | 0.0088 | 0.0113 | 51% |
| Hg–O | 2.280 | 1 | 0.0037 | 0.0043 | 0.0058 | 0.0078 | 0.0110 | 0.0143 | 45% |
| Hg–O | 2.310 | 1 | 0.0042 | 0.0051 | 0.0073 | 0.0099 | 0.0142 | 0.0186 | 37% |
| Hg–O | 2.337 | 1 | 0.0041 | 0.0050 | 0.0071 | 0.0097 | 0.0138 | 0.0181 | 38% |
| Pb–O | 2.450 | 1 | 0.0048 | 0.0066 | 0.0103 | 0.0145 | 0.0210 | 0.0276 | 18% |
| Pb–O | 2.574 | 1 | 0.0060 | 0.0097 | 0.0162 | 0.0234 | 0.0343 | 0.0454 | −5% |
| Pb–O | 2.607 | 1 | 0.0060 | 0.0100 | 0.0169 | 0.0243 | 0.0358 | 0.0473 | −7% |
| Pb–O | 2.713 | 1 | 0.0067 | 0.0116 | 0.0200 | 0.0290 | 0.0428 | 0.0567 | −16% |
| Pb–O | 2.769 | 1 | 0.0063 | 0.0109 | 0.0187 | 0.0270 | 0.0398 | 0.0527 | −13% |
| Pb–O | 2.773 | 1 | 0.0058 | 0.0086 | 0.0140 | 0.0199 | 0.0291 | 0.0385 | −3% |
| Pb–O | 2.773 | 1 | 0.0066 | 0.0114 | 0.0196 | 0.0283 | 0.0417 | 0.0553 | −14% |
| Pb–O | 2.863 | 1 | 0.0056 | 0.0089 | 0.0148 | 0.0212 | 0.0310 | 0.0410 | −4% |
| Pb–O | 2.880 | 1 | 0.0053 | 0.0086 | 0.0142 | 0.0204 | 0.0298 | 0.0394 | −5% |
| Pb–O | 2.902 | 1 | 0.0066 | 0.0105 | 0.0179 | 0.0257 | 0.0379 | 0.0502 | −4% |
| Pb–O | 2.918 | 1 | 0.0056 | 0.0093 | 0.0156 | 0.0223 | 0.0328 | 0.0434 | −7% |
| Pb–O | 2.998 | 1 | 0.0064 | 0.0103 | 0.0173 | 0.0250 | 0.0367 | 0.0486 | −6% |

Where a shell is narrow, a measurement sees its thermal σ² and the static variance of its lengths added together. By kind, and split at any gap of over 0.2 Å, these are:

| Pair | Contacts in the primitive cell | Mean length (Å) | Static variance (Å²) | Thermal σ² at 20 K (Å²) | At 300 K | Range of lengths (Å) | Range of σ² at 300 K |
| --- | --- | --- | --- | --- | --- | --- | --- |
| Ti–O | 54 | 1.968 | 0.0084 | 0.0034 | 0.0062 | 1.812 to 2.157 | 0.0033 to 0.0101 |
| Sr–O from 2.50 Å | 58 | 2.729 | 0.0188 | 0.0053 | 0.0133 | 2.499 to 3.052 | 0.0069 to 0.0237 |
| Sr–O from 3.32 Å | 2 | 3.319 | 0.0000 | 0.0051 | 0.0140 | 3.316 to 3.321 | 0.0139 to 0.0142 |
| Hg–O | 7 | 2.234 | 0.0045 | 0.0036 | 0.0071 | 2.168 to 2.337 | 0.0052 to 0.0099 |
| Pb–O | 12 | 2.768 | 0.0236 | 0.0060 | 0.0234 | 2.450 to 2.998 | 0.0145 to 0.0290 |

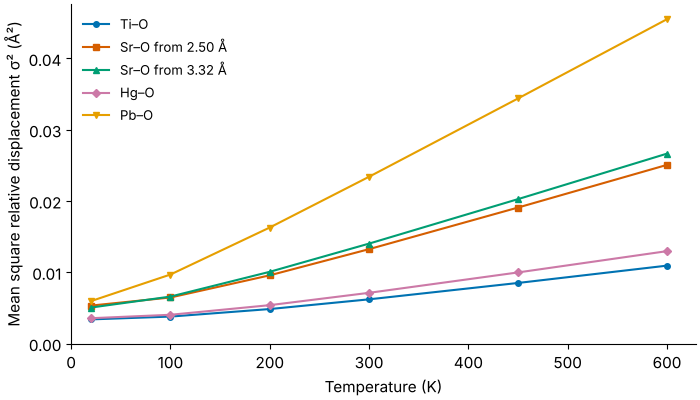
The mean σ² of each kind of near contact in ordering F3-13. A stiff bond has a small value that rises slowly.

### Pair distribution

Every pair within 13.5 Å adds a Gaussian of variance σ² at its distance. With ρᵢⱼ(r) the pairs of two elements per Å and per atom, each counted from both of its atoms, ρ the atoms per Å³ and w an element's weight, G(r) = Σ wᵢ·wⱼ·ρᵢⱼ(r)/(⟨w⟩²·r) − 4πr·ρ. Here ρ = 1/11.693. For X-rays w is taken as the atomic number, and for neutrons it is the natural element's scattering length in pymatgen's table. That length is negative for Ti, whose pairs with the other elements give negative peaks. At 300 K, in 1/Å²:

| r (Å) | X-rays | neutrons |
| --- | --- | --- |
| 1.20 | −1.29 | −1.29 |
| 1.30 | −1.40 | −1.40 |
| 1.40 | −1.50 | −1.50 |
| 1.50 | −1.61 | −1.61 |
| 1.60 | −1.72 | −1.72 |
| 1.70 | −1.75 | −2.00 |
| 1.80 | −1.07 | −3.86 |
| 1.90 | −0.46 | −5.59 |
| 2.00 | −0.70 | −5.19 |
| 2.10 | −0.97 | −3.12 |
| 2.20 | −1.23 | −1.06 |
| 2.30 | −1.75 | −1.06 |
| 2.40 | −1.70 | −0.58 |
| 2.50 | −0.92 | 1.95 |
| 2.60 | 0.07 | 6.78 |
| 2.70 | 0.72 | 11.93 |
| 2.80 | 0.51 | 11.45 |
| 2.90 | −0.46 | 6.46 |
| 3.00 | −1.43 | 2.23 |
| 3.10 | −1.71 | −0.33 |
| 3.20 | 0.78 | −3.22 |
| 3.30 | 6.40 | −7.05 |
| 3.40 | 6.34 | −7.63 |
| 3.50 | 0.56 | −5.04 |
| 3.60 | −2.33 | −3.19 |
| 3.70 | −0.77 | −1.62 |
| 3.80 | 3.51 | 1.41 |
| 3.90 | 5.21 | 3.05 |
| 4.00 | 1.77 | −0.15 |
| 4.10 | −1.54 | −3.90 |
| 4.20 | −2.56 | −5.91 |
| 4.30 | −2.55 | −6.13 |
| 4.40 | −2.22 | −3.96 |
| 4.50 | −1.47 | 0.26 |
| 4.60 | −0.32 | 5.34 |
| 4.70 | 0.41 | 9.11 |
| 4.80 | −0.15 | 8.89 |
| 4.90 | −1.65 | 5.43 |
| 5.00 | −3.16 | 1.62 |
| 5.10 | −4.11 | −1.05 |
| 5.20 | −3.90 | −2.02 |
| 5.30 | −1.13 | −0.38 |
| 5.40 | 4.47 | 3.57 |
| 5.50 | 7.36 | 5.20 |
| 5.60 | 3.57 | 1.19 |
| 5.70 | −0.97 | −3.61 |
| 5.80 | −2.66 | −5.08 |
| 5.90 | −2.87 | −3.20 |
| 6.00 | −2.73 | 0.15 |
| 6.10 | −2.46 | 2.47 |
| 6.20 | −0.98 | 1.56 |
| 6.30 | 3.75 | −2.80 |
| 6.40 | 9.05 | −7.48 |
| 6.50 | 8.10 | −7.53 |
| 6.60 | 3.75 | −3.61 |
| 6.70 | 1.69 | −0.79 |
| 6.80 | −0.06 | −1.00 |
| 6.90 | −2.03 | −1.96 |
| 7.00 | −2.67 | −0.22 |
| 7.10 | −2.10 | 4.42 |
| 7.20 | −1.53 | 8.64 |
| 7.30 | −1.98 | 9.48 |
| 7.40 | −3.21 | 6.69 |
| 7.50 | −4.13 | 2.82 |
| 7.60 | −3.82 | 0.14 |
| 7.70 | −2.56 | −1.33 |
| 7.80 | −2.26 | −3.52 |
| 7.90 | −3.47 | −5.91 |
| 8.00 | −4.08 | −5.14 |

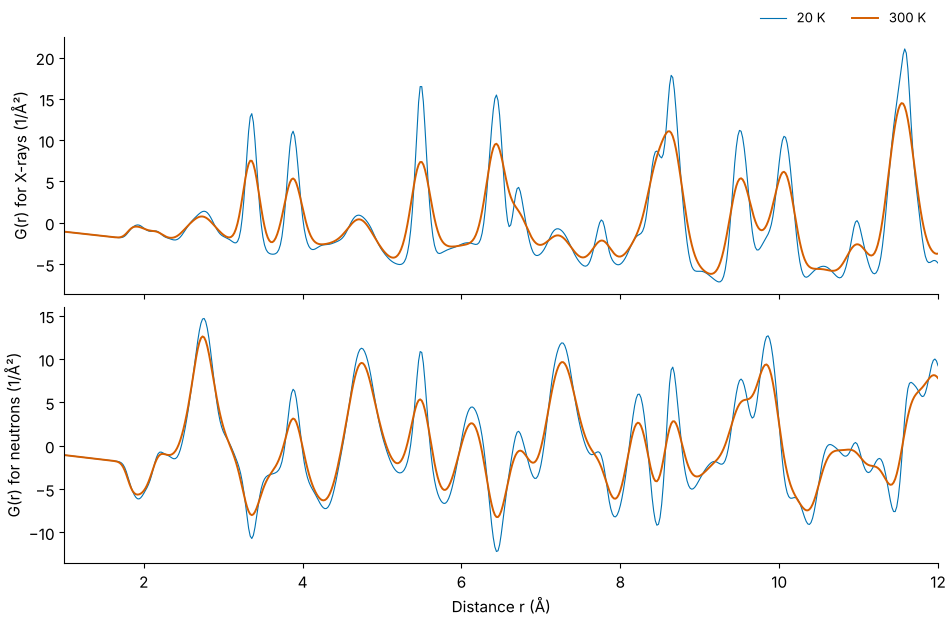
The reduced pair distribution function of ordering F3-13 at 20 and 300 K, weighted for X-rays and for neutrons. The peaks' widths come from harmonic vibration alone, with no instrument's blur.

### Kinetic energies and isotopes

An atom's kinetic energy K is half of its share of every mode's energy, and its mean force constant is its mass times its mean square angular frequency. K exceeds the classical 3kT/2 by an amount that, when hot, goes as the force constant over the mass, so among one element's sites the stiffest draws the heavy isotopes most. Modes too soft to count elsewhere are given their classical energy here. For a nominal isotope one unit heavier than the element's mean mass m, whether or not it has one, ln β = (K/kT − 3/2)/(m + 1), to first order in the mass. For the first site below at 300 K that is (52.350/25.852 − 1.5)/(16.00 + 1) = 30.88×10⁻³. Between two phases at equilibrium the difference of their 1000 ln β is the vibrational part of the fractionation, per thousand. In the heaviest elements the nucleus's size matters more.

| Element | Atoms | Nearest neighbour (Å) | K at 20 K (meV) | K at 300 K | K at 600 K | Force constant (N/m) | 1000 ln β at 300 K | At 600 K |
| --- | --- | --- | --- | --- | --- | --- | --- | --- |
| O | 1 | 1.833 | 38.171 | 52.350 | 84.967 | 195 | 30.88 | 8.43 |
| O | 1 | 1.950 | 36.240 | 51.255 | 84.321 | 177 | 28.39 | 7.70 |
| O | 1 | 1.834 | 37.138 | 51.702 | 84.582 | 184 | 29.41 | 7.99 |
| O | 1 | 2.005 | 38.810 | 52.064 | 84.689 | 186 | 30.23 | 8.12 |
| O | 1 | 1.901 | 35.213 | 50.151 | 83.648 | 159 | 25.88 | 6.93 |
| O | 1 | 1.911 | 35.431 | 50.478 | 83.845 | 164 | 26.62 | 7.16 |
| O | 1 | 1.964 | 36.483 | 51.032 | 84.164 | 173 | 27.88 | 7.52 |
| O | 1 | 1.838 | 37.209 | 51.944 | 84.747 | 189 | 29.96 | 8.18 |
| O | 1 | 1.897 | 39.688 | 52.837 | 85.183 | 200 | 31.99 | 8.68 |
| O | 1 | 1.945 | 36.354 | 50.885 | 84.053 | 169 | 27.55 | 7.39 |
| O | 1 | 1.812 | 37.660 | 52.491 | 85.100 | 199 | 31.20 | 8.58 |
| O | 1 | 1.930 | 35.918 | 50.590 | 83.893 | 165 | 26.88 | 7.21 |
| O | 1 | 1.899 | 38.692 | 52.628 | 85.114 | 198 | 31.52 | 8.60 |
| O | 1 | 1.856 | 38.116 | 52.405 | 85.006 | 196 | 31.01 | 8.48 |
| O | 1 | 1.846 | 40.146 | 53.447 | 85.579 | 211 | 33.38 | 9.13 |
| O | 1 | 1.937 | 35.458 | 50.547 | 83.899 | 166 | 26.78 | 7.22 |
| O | 1 | 1.931 | 37.822 | 52.230 | 84.901 | 193 | 30.61 | 8.36 |
| O | 1 | 1.843 | 39.121 | 52.957 | 85.318 | 204 | 32.27 | 8.83 |
| O | 1 | 1.941 | 37.887 | 51.939 | 84.688 | 187 | 29.95 | 8.11 |
| O | 1 | 1.908 | 36.854 | 51.606 | 84.532 | 183 | 29.19 | 7.94 |
| O | 1 | 1.865 | 37.233 | 51.682 | 84.560 | 183 | 29.36 | 7.97 |
| O | 1 | 1.904 | 38.220 | 52.407 | 85.002 | 196 | 31.01 | 8.47 |
| O | 1 | 1.942 | 35.384 | 50.912 | 84.158 | 173 | 27.61 | 7.51 |
| O | 1 | 1.828 | 39.056 | 53.024 | 85.369 | 206 | 32.42 | 8.89 |
| O | 1 | 1.910 | 39.007 | 52.341 | 84.869 | 191 | 30.86 | 8.32 |
| O | 1 | 1.862 | 35.888 | 51.526 | 84.548 | 184 | 29.01 | 7.96 |
| O | 1 | 1.985 | 35.897 | 50.518 | 83.830 | 163 | 26.72 | 7.14 |
| Ti | 1 | 1.812 | 28.649 | 46.859 | 81.844 | 333 | 6.40 | 1.70 |
| Ti | 1 | 1.846 | 30.090 | 47.586 | 82.237 | 364 | 6.97 | 1.85 |
| Ti | 1 | 1.843 | 29.484 | 47.279 | 82.065 | 350 | 6.73 | 1.78 |
| Ti | 1 | 1.865 | 30.057 | 47.551 | 82.212 | 361 | 6.94 | 1.84 |
| Ti | 1 | 1.828 | 28.641 | 46.858 | 81.838 | 332 | 6.40 | 1.69 |
| Ti | 1 | 1.833 | 27.343 | 46.255 | 81.514 | 307 | 5.92 | 1.57 |
| Ti | 1 | 1.834 | 28.286 | 46.763 | 81.786 | 328 | 6.32 | 1.67 |
| Ti | 1 | 1.901 | 27.578 | 46.264 | 81.506 | 306 | 5.93 | 1.56 |
| Ti | 1 | 1.838 | 29.171 | 47.173 | 82.016 | 346 | 6.65 | 1.77 |
| Sr | 1 | 2.499 | 13.412 | 40.609 | 78.490 | 131 | 0.80 | 0.20 |
| Sr | 1 | 2.524 | 12.716 | 40.400 | 78.384 | 116 | 0.71 | 0.18 |
| Sr | 1 | 2.549 | 12.904 | 40.458 | 78.413 | 120 | 0.73 | 0.19 |
| Sr | 1 | 2.581 | 13.042 | 40.470 | 78.419 | 121 | 0.74 | 0.19 |
| Sr | 1 | 2.500 | 13.566 | 40.630 | 78.500 | 132 | 0.81 | 0.21 |
| Hg | 1 | 2.280 | 7.323 | 39.399 | 77.872 | 101 | 0.12 | 0.03 |
| Hg | 1 | 2.168 | 8.072 | 39.638 | 77.998 | 142 | 0.16 | 0.04 |
| Hg | 1 | 2.180 | 7.963 | 39.599 | 77.977 | 135 | 0.16 | 0.04 |
| Pb | 1 | 2.450 | 6.337 | 39.310 | 77.830 | 91 | 0.10 | 0.03 |

## Ordering F3-1

The phonons are the learned potential's, from a supercell of 3510 atoms and a mesh of 10×6×4 wave vectors. Distances are those of its static structure, with no thermal expansion.

### Near contacts

Each row is a set of contacts that symmetry makes equal, in the first shell of its two elements. Two elements are listed if their shortest distance is within 1.25 times the larger of their nearest-neighbour distances. A shell ends at the widest gap in their distances that begins within 1.35 times the shortest. σ² is in Å². The last column is the share of the two atoms' separate motion at 300 K that their moving together removes.

| Pair | Length (Å) | In the primitive cell | σ² at 20 K | σ² at 100 K | σ² at 200 K | σ² at 300 K | σ² at 450 K | σ² at 600 K | Correlation |
| --- | --- | --- | --- | --- | --- | --- | --- | --- | --- |
| Ti–O | 1.804 | 1 | 0.0024 | 0.0025 | 0.0027 | 0.0032 | 0.0040 | 0.0049 | 57% |
| Ti–O | 1.822 | 1 | 0.0024 | 0.0025 | 0.0027 | 0.0031 | 0.0039 | 0.0049 | 56% |
| Ti–O | 1.834 | 1 | 0.0025 | 0.0025 | 0.0028 | 0.0033 | 0.0041 | 0.0051 | 54% |
| Ti–O | 1.841 | 1 | 0.0026 | 0.0027 | 0.0031 | 0.0036 | 0.0046 | 0.0058 | 51% |
| Ti–O | 1.845 | 1 | 0.0026 | 0.0027 | 0.0031 | 0.0036 | 0.0046 | 0.0057 | 55% |
| Ti–O | 1.847 | 1 | 0.0028 | 0.0030 | 0.0037 | 0.0045 | 0.0060 | 0.0076 | 45% |
| Ti–O | 1.848 | 1 | 0.0026 | 0.0027 | 0.0031 | 0.0037 | 0.0048 | 0.0060 | 46% |
| Ti–O | 1.855 | 1 | 0.0027 | 0.0028 | 0.0033 | 0.0039 | 0.0051 | 0.0064 | 47% |
| Ti–O | 1.862 | 1 | 0.0027 | 0.0029 | 0.0033 | 0.0039 | 0.0051 | 0.0065 | 47% |
| Ti–O | 1.866 | 1 | 0.0028 | 0.0029 | 0.0034 | 0.0041 | 0.0053 | 0.0067 | 45% |
| Ti–O | 1.874 | 1 | 0.0028 | 0.0030 | 0.0035 | 0.0042 | 0.0055 | 0.0070 | 38% |
| Ti–O | 1.890 | 1 | 0.0032 | 0.0035 | 0.0045 | 0.0057 | 0.0077 | 0.0099 | 31% |
| Ti–O | 1.891 | 1 | 0.0031 | 0.0033 | 0.0040 | 0.0049 | 0.0066 | 0.0084 | 36% |
| Ti–O | 1.898 | 1 | 0.0034 | 0.0040 | 0.0054 | 0.0070 | 0.0097 | 0.0125 | 24% |
| Ti–O | 1.901 | 1 | 0.0033 | 0.0036 | 0.0046 | 0.0058 | 0.0080 | 0.0102 | 35% |
| Ti–O | 1.903 | 1 | 0.0032 | 0.0034 | 0.0042 | 0.0053 | 0.0072 | 0.0092 | 25% |
| Ti–O | 1.910 | 1 | 0.0032 | 0.0035 | 0.0042 | 0.0052 | 0.0070 | 0.0089 | 43% |
| Ti–O | 1.917 | 1 | 0.0034 | 0.0037 | 0.0047 | 0.0060 | 0.0083 | 0.0106 | 21% |
| Ti–O | 1.918 | 1 | 0.0031 | 0.0033 | 0.0039 | 0.0048 | 0.0065 | 0.0082 | 41% |
| Ti–O | 1.919 | 1 | 0.0035 | 0.0041 | 0.0053 | 0.0069 | 0.0095 | 0.0123 | 32% |
| Ti–O | 1.927 | 1 | 0.0034 | 0.0037 | 0.0047 | 0.0061 | 0.0083 | 0.0106 | 27% |
| Ti–O | 1.930 | 1 | 0.0035 | 0.0042 | 0.0056 | 0.0074 | 0.0102 | 0.0133 | 20% |
| Ti–O | 1.931 | 1 | 0.0035 | 0.0039 | 0.0051 | 0.0065 | 0.0090 | 0.0116 | 26% |
| Ti–O | 1.934 | 1 | 0.0033 | 0.0035 | 0.0043 | 0.0054 | 0.0073 | 0.0093 | 32% |
| Ti–O | 1.939 | 1 | 0.0037 | 0.0043 | 0.0059 | 0.0079 | 0.0110 | 0.0142 | 20% |
| Ti–O | 1.947 | 1 | 0.0037 | 0.0044 | 0.0060 | 0.0079 | 0.0111 | 0.0144 | 15% |
| Ti–O | 1.951 | 1 | 0.0033 | 0.0035 | 0.0042 | 0.0052 | 0.0070 | 0.0089 | 40% |
| Ti–O | 1.958 | 1 | 0.0035 | 0.0039 | 0.0049 | 0.0062 | 0.0085 | 0.0109 | 32% |
| Ti–O | 1.961 | 1 | 0.0034 | 0.0037 | 0.0047 | 0.0060 | 0.0083 | 0.0106 | 16% |
| Ti–O | 1.966 | 1 | 0.0035 | 0.0039 | 0.0050 | 0.0065 | 0.0089 | 0.0115 | 22% |
| Ti–O | 1.970 | 1 | 0.0033 | 0.0036 | 0.0046 | 0.0058 | 0.0079 | 0.0102 | 28% |
| Ti–O | 1.986 | 1 | 0.0036 | 0.0040 | 0.0052 | 0.0067 | 0.0092 | 0.0119 | 17% |
| Ti–O | 1.989 | 1 | 0.0036 | 0.0039 | 0.0048 | 0.0062 | 0.0084 | 0.0108 | 37% |
| Ti–O | 1.993 | 1 | 0.0033 | 0.0036 | 0.0044 | 0.0056 | 0.0076 | 0.0097 | 17% |
| Ti–O | 2.004 | 1 | 0.0033 | 0.0036 | 0.0045 | 0.0056 | 0.0076 | 0.0098 | 29% |
| Ti–O | 2.026 | 1 | 0.0042 | 0.0051 | 0.0073 | 0.0098 | 0.0138 | 0.0181 | 4% |
| Ti–O | 2.029 | 1 | 0.0034 | 0.0036 | 0.0045 | 0.0056 | 0.0076 | 0.0098 | 24% |
| Ti–O | 2.034 | 1 | 0.0033 | 0.0036 | 0.0044 | 0.0055 | 0.0074 | 0.0095 | 19% |
| Ti–O | 2.037 | 1 | 0.0033 | 0.0035 | 0.0041 | 0.0050 | 0.0067 | 0.0086 | 32% |
| Ti–O | 2.047 | 1 | 0.0033 | 0.0035 | 0.0043 | 0.0054 | 0.0073 | 0.0093 | 22% |
| Ti–O | 2.049 | 1 | 0.0039 | 0.0043 | 0.0057 | 0.0074 | 0.0102 | 0.0132 | 22% |
| Ti–O | 2.053 | 1 | 0.0034 | 0.0038 | 0.0049 | 0.0063 | 0.0087 | 0.0111 | 22% |
| Ti–O | 2.062 | 1 | 0.0040 | 0.0044 | 0.0057 | 0.0074 | 0.0102 | 0.0132 | 23% |
| Ti–O | 2.067 | 1 | 0.0040 | 0.0045 | 0.0060 | 0.0079 | 0.0110 | 0.0143 | 9% |
| Ti–O | 2.068 | 1 | 0.0041 | 0.0048 | 0.0065 | 0.0086 | 0.0120 | 0.0156 | 13% |
| Ti–O | 2.070 | 1 | 0.0033 | 0.0035 | 0.0044 | 0.0055 | 0.0074 | 0.0095 | 23% |
| Ti–O | 2.088 | 1 | 0.0036 | 0.0040 | 0.0051 | 0.0065 | 0.0090 | 0.0115 | 17% |
| Ti–O | 2.090 | 1 | 0.0036 | 0.0038 | 0.0045 | 0.0057 | 0.0077 | 0.0098 | 28% |
| Ti–O | 2.102 | 1 | 0.0041 | 0.0047 | 0.0065 | 0.0086 | 0.0120 | 0.0156 | 6% |
| Ti–O | 2.108 | 1 | 0.0037 | 0.0040 | 0.0050 | 0.0064 | 0.0088 | 0.0114 | 24% |
| Ti–O | 2.117 | 1 | 0.0043 | 0.0050 | 0.0068 | 0.0091 | 0.0128 | 0.0166 | 10% |
| Ti–O | 2.119 | 1 | 0.0034 | 0.0037 | 0.0046 | 0.0059 | 0.0080 | 0.0102 | 20% |
| Ti–O | 2.138 | 1 | 0.0038 | 0.0042 | 0.0055 | 0.0071 | 0.0098 | 0.0127 | 12% |
| Ti–O | 2.143 | 1 | 0.0043 | 0.0049 | 0.0066 | 0.0087 | 0.0123 | 0.0159 | 6% |
| Sr–O | 2.498 | 1 | 0.0040 | 0.0043 | 0.0055 | 0.0071 | 0.0099 | 0.0128 | 40% |
| Sr–O | 2.525 | 1 | 0.0041 | 0.0044 | 0.0058 | 0.0076 | 0.0107 | 0.0139 | 38% |
| Sr–O | 2.539 | 1 | 0.0043 | 0.0047 | 0.0063 | 0.0083 | 0.0117 | 0.0153 | 35% |
| Sr–O | 2.550 | 1 | 0.0044 | 0.0048 | 0.0064 | 0.0086 | 0.0120 | 0.0157 | 34% |
| Sr–O | 2.555 | 1 | 0.0043 | 0.0047 | 0.0063 | 0.0083 | 0.0117 | 0.0152 | 36% |
| Sr–O | 2.588 | 1 | 0.0045 | 0.0049 | 0.0066 | 0.0089 | 0.0125 | 0.0163 | 31% |
| Sr–O | 2.600 | 1 | 0.0045 | 0.0050 | 0.0068 | 0.0092 | 0.0130 | 0.0169 | 31% |
| Sr–O | 2.602 | 1 | 0.0048 | 0.0055 | 0.0077 | 0.0104 | 0.0149 | 0.0194 | 28% |
| Sr–O | 2.607 | 1 | 0.0049 | 0.0056 | 0.0079 | 0.0107 | 0.0153 | 0.0201 | 25% |
| Sr–O | 2.607 | 1 | 0.0048 | 0.0054 | 0.0075 | 0.0101 | 0.0144 | 0.0188 | 27% |
| Sr–O | 2.617 | 1 | 0.0049 | 0.0056 | 0.0078 | 0.0107 | 0.0152 | 0.0199 | 24% |
| Sr–O | 2.617 | 1 | 0.0049 | 0.0056 | 0.0080 | 0.0108 | 0.0154 | 0.0202 | 25% |
| Sr–O | 2.621 | 1 | 0.0048 | 0.0054 | 0.0075 | 0.0101 | 0.0144 | 0.0188 | 26% |
| Sr–O | 2.624 | 1 | 0.0050 | 0.0057 | 0.0081 | 0.0110 | 0.0158 | 0.0206 | 23% |
| Sr–O | 2.628 | 1 | 0.0051 | 0.0059 | 0.0085 | 0.0116 | 0.0167 | 0.0219 | 22% |
| Sr–O | 2.634 | 1 | 0.0049 | 0.0056 | 0.0079 | 0.0108 | 0.0154 | 0.0202 | 23% |
| Sr–O | 2.637 | 1 | 0.0049 | 0.0056 | 0.0078 | 0.0106 | 0.0151 | 0.0198 | 23% |
| Sr–O | 2.638 | 1 | 0.0051 | 0.0060 | 0.0086 | 0.0118 | 0.0169 | 0.0221 | 22% |
| Sr–O | 2.644 | 1 | 0.0049 | 0.0057 | 0.0080 | 0.0109 | 0.0156 | 0.0204 | 16% |
| Sr–O | 2.649 | 1 | 0.0053 | 0.0063 | 0.0091 | 0.0126 | 0.0181 | 0.0238 | 20% |
| Sr–O | 2.652 | 1 | 0.0053 | 0.0063 | 0.0093 | 0.0128 | 0.0185 | 0.0242 | 16% |
| Sr–O | 2.656 | 1 | 0.0051 | 0.0060 | 0.0086 | 0.0117 | 0.0168 | 0.0221 | 20% |
| Sr–O | 2.665 | 1 | 0.0052 | 0.0061 | 0.0087 | 0.0120 | 0.0172 | 0.0226 | 19% |
| Sr–O | 2.667 | 1 | 0.0052 | 0.0062 | 0.0090 | 0.0123 | 0.0177 | 0.0232 | 18% |
| Sr–O | 2.670 | 1 | 0.0054 | 0.0064 | 0.0093 | 0.0129 | 0.0185 | 0.0243 | 21% |
| Sr–O | 2.679 | 1 | 0.0054 | 0.0065 | 0.0096 | 0.0133 | 0.0192 | 0.0252 | 12% |
| Sr–O | 2.682 | 1 | 0.0055 | 0.0066 | 0.0099 | 0.0137 | 0.0197 | 0.0259 | 17% |
| Sr–O | 2.684 | 1 | 0.0055 | 0.0067 | 0.0100 | 0.0139 | 0.0200 | 0.0263 | 12% |
| Sr–O | 2.715 | 1 | 0.0053 | 0.0063 | 0.0093 | 0.0128 | 0.0184 | 0.0242 | 10% |
| Sr–O | 2.741 | 1 | 0.0058 | 0.0072 | 0.0109 | 0.0152 | 0.0219 | 0.0289 | 8% |
| Sr–O | 2.748 | 1 | 0.0060 | 0.0077 | 0.0119 | 0.0167 | 0.0243 | 0.0320 | 8% |
| Sr–O | 2.748 | 1 | 0.0058 | 0.0071 | 0.0108 | 0.0151 | 0.0219 | 0.0288 | 7% |
| Sr–O | 2.755 | 1 | 0.0062 | 0.0077 | 0.0119 | 0.0167 | 0.0242 | 0.0319 | 10% |
| Sr–O | 2.768 | 1 | 0.0053 | 0.0064 | 0.0095 | 0.0132 | 0.0190 | 0.0249 | 5% |
| Sr–O | 2.769 | 1 | 0.0054 | 0.0066 | 0.0098 | 0.0136 | 0.0197 | 0.0258 | 7% |
| Sr–O | 2.782 | 1 | 0.0064 | 0.0083 | 0.0130 | 0.0184 | 0.0268 | 0.0353 | 1% |
| Sr–O | 2.785 | 1 | 0.0053 | 0.0064 | 0.0094 | 0.0131 | 0.0188 | 0.0247 | 7% |
| Sr–O | 2.793 | 1 | 0.0062 | 0.0079 | 0.0123 | 0.0173 | 0.0251 | 0.0331 | 3% |
| Sr–O | 2.800 | 1 | 0.0059 | 0.0074 | 0.0113 | 0.0159 | 0.0230 | 0.0303 | 3% |
| Sr–O | 2.803 | 1 | 0.0058 | 0.0072 | 0.0110 | 0.0154 | 0.0223 | 0.0294 | 3% |
| Sr–O | 2.805 | 1 | 0.0057 | 0.0070 | 0.0106 | 0.0148 | 0.0213 | 0.0281 | 2% |
| Sr–O | 2.809 | 1 | 0.0062 | 0.0079 | 0.0123 | 0.0174 | 0.0252 | 0.0333 | 0% |
| Sr–O | 2.814 | 1 | 0.0057 | 0.0072 | 0.0111 | 0.0155 | 0.0224 | 0.0295 | 2% |
| Sr–O | 2.826 | 1 | 0.0054 | 0.0067 | 0.0100 | 0.0139 | 0.0201 | 0.0264 | 3% |
| Sr–O | 2.827 | 1 | 0.0056 | 0.0070 | 0.0107 | 0.0149 | 0.0215 | 0.0283 | 1% |
| Sr–O | 2.828 | 1 | 0.0054 | 0.0065 | 0.0097 | 0.0134 | 0.0194 | 0.0255 | 6% |
| Sr–O | 2.829 | 1 | 0.0053 | 0.0065 | 0.0098 | 0.0136 | 0.0196 | 0.0257 | 3% |
| Sr–O | 2.857 | 1 | 0.0057 | 0.0073 | 0.0113 | 0.0158 | 0.0229 | 0.0302 | −4% |
| Sr–O | 2.858 | 1 | 0.0061 | 0.0076 | 0.0116 | 0.0163 | 0.0236 | 0.0311 | 0% |
| Sr–O | 2.868 | 1 | 0.0055 | 0.0068 | 0.0102 | 0.0143 | 0.0206 | 0.0271 | −3% |
| Sr–O | 2.893 | 1 | 0.0058 | 0.0074 | 0.0113 | 0.0158 | 0.0230 | 0.0303 | 0% |
| Sr–O | 2.902 | 1 | 0.0057 | 0.0072 | 0.0110 | 0.0154 | 0.0223 | 0.0294 | −3% |
| Sr–O | 2.912 | 1 | 0.0057 | 0.0070 | 0.0107 | 0.0149 | 0.0216 | 0.0284 | −4% |
| Sr–O | 2.939 | 1 | 0.0062 | 0.0078 | 0.0122 | 0.0171 | 0.0249 | 0.0328 | −4% |
| Sr–O | 2.942 | 1 | 0.0059 | 0.0078 | 0.0122 | 0.0171 | 0.0249 | 0.0329 | −9% |
| Sr–O | 2.943 | 1 | 0.0068 | 0.0092 | 0.0148 | 0.0211 | 0.0308 | 0.0407 | −8% |
| Sr–O | 2.968 | 1 | 0.0069 | 0.0096 | 0.0157 | 0.0224 | 0.0327 | 0.0433 | −9% |
| Sr–O | 2.987 | 1 | 0.0064 | 0.0082 | 0.0128 | 0.0180 | 0.0262 | 0.0346 | −3% |
| Sr–O | 3.056 | 1 | 0.0056 | 0.0072 | 0.0111 | 0.0155 | 0.0224 | 0.0295 | −5% |
| Sr–O | 3.342 | 1 | 0.0049 | 0.0063 | 0.0095 | 0.0132 | 0.0190 | 0.0250 | −3% |
| Hg–O | 2.168 | 1 | 0.0031 | 0.0033 | 0.0040 | 0.0051 | 0.0070 | 0.0090 | 57% |
| Hg–O | 2.172 | 1 | 0.0032 | 0.0034 | 0.0042 | 0.0054 | 0.0074 | 0.0095 | 55% |
| Hg–O | 2.179 | 1 | 0.0032 | 0.0034 | 0.0043 | 0.0055 | 0.0075 | 0.0097 | 55% |
| Hg–O | 2.190 | 1 | 0.0033 | 0.0036 | 0.0045 | 0.0058 | 0.0081 | 0.0104 | 52% |
| Hg–O | 2.264 | 1 | 0.0036 | 0.0041 | 0.0054 | 0.0072 | 0.0101 | 0.0131 | 48% |
| Hg–O | 2.315 | 1 | 0.0042 | 0.0052 | 0.0075 | 0.0102 | 0.0147 | 0.0192 | 36% |
| Hg–O | 2.328 | 1 | 0.0040 | 0.0049 | 0.0069 | 0.0094 | 0.0134 | 0.0175 | 40% |
| Pb–O | 2.409 | 1 | 0.0040 | 0.0049 | 0.0070 | 0.0095 | 0.0136 | 0.0178 | 35% |
| Pb–O | 2.503 | 1 | 0.0048 | 0.0064 | 0.0098 | 0.0137 | 0.0199 | 0.0262 | 19% |
| Pb–O | 2.562 | 1 | 0.0052 | 0.0072 | 0.0114 | 0.0161 | 0.0234 | 0.0308 | 12% |
| Pb–O | 2.618 | 1 | 0.0049 | 0.0066 | 0.0101 | 0.0141 | 0.0204 | 0.0268 | 13% |
| Pb–O | 2.725 | 1 | 0.0059 | 0.0090 | 0.0147 | 0.0210 | 0.0308 | 0.0408 | −7% |
| Pb–O | 2.754 | 1 | 0.0061 | 0.0095 | 0.0158 | 0.0227 | 0.0334 | 0.0442 | −9% |
| Pb–O | 2.769 | 1 | 0.0055 | 0.0082 | 0.0134 | 0.0191 | 0.0280 | 0.0370 | −8% |
| Pb–O | 2.910 | 1 | 0.0056 | 0.0085 | 0.0139 | 0.0199 | 0.0291 | 0.0384 | −3% |
| Pb–O | 2.942 | 1 | 0.0055 | 0.0080 | 0.0128 | 0.0182 | 0.0266 | 0.0351 | −2% |
| Pb–O | 2.959 | 1 | 0.0055 | 0.0083 | 0.0136 | 0.0194 | 0.0284 | 0.0375 | −3% |
| Pb–O | 2.979 | 1 | 0.0050 | 0.0068 | 0.0106 | 0.0149 | 0.0217 | 0.0286 | 2% |

Where a shell is narrow, a measurement sees its thermal σ² and the static variance of its lengths added together. By kind, and split at any gap of over 0.2 Å, these are:

| Pair | Contacts in the primitive cell | Mean length (Å) | Static variance (Å²) | Thermal σ² at 20 K (Å²) | At 300 K | Range of lengths (Å) | Range of σ² at 300 K |
| --- | --- | --- | --- | --- | --- | --- | --- |
| Ti–O | 54 | 1.968 | 0.0086 | 0.0034 | 0.0059 | 1.804 to 2.143 | 0.0031 to 0.0098 |
| Sr–O from 2.50 Å | 59 | 2.736 | 0.0168 | 0.0054 | 0.0134 | 2.498 to 3.056 | 0.0071 to 0.0224 |
| Sr–O from 3.34 Å | 1 | 3.342 | 0.0000 | 0.0049 | 0.0132 | 3.342 to 3.342 | 0.0132 to 0.0132 |
| Hg–O | 7 | 2.231 | 0.0042 | 0.0035 | 0.0069 | 2.168 to 2.328 | 0.0051 to 0.0102 |
| Pb–O | 11 | 2.739 | 0.0353 | 0.0053 | 0.0172 | 2.409 to 2.979 | 0.0095 to 0.0227 |

### Pair distribution

Every pair within 13.5 Å adds a Gaussian of variance σ² at its distance. With ρᵢⱼ(r) the pairs of two elements per Å and per atom, each counted from both of its atoms, ρ the atoms per Å³ and w an element's weight, G(r) = Σ wᵢ·wⱼ·ρᵢⱼ(r)/(⟨w⟩²·r) − 4πr·ρ. Here ρ = 1/11.701. For X-rays w is taken as the atomic number, and for neutrons it is the natural element's scattering length in pymatgen's table. That length is negative for Ti, whose pairs with the other elements give negative peaks. At 300 K, in 1/Å²:

| r (Å) | X-rays | neutrons |
| --- | --- | --- |
| 1.20 | −1.29 | −1.29 |
| 1.30 | −1.40 | −1.40 |
| 1.40 | −1.50 | −1.50 |
| 1.50 | −1.61 | −1.61 |
| 1.60 | −1.72 | −1.72 |
| 1.70 | −1.75 | −1.99 |
| 1.80 | −1.06 | −3.88 |
| 1.90 | −0.47 | −5.55 |
| 2.00 | −0.72 | −5.15 |
| 2.10 | −0.93 | −3.19 |
| 2.20 | −1.21 | −1.00 |
| 2.30 | −1.75 | −1.05 |
| 2.40 | −1.73 | −0.72 |
| 2.50 | −1.00 | 1.70 |
| 2.60 | 0.14 | 7.00 |
| 2.70 | 0.80 | 12.21 |
| 2.80 | 0.42 | 11.22 |
| 2.90 | −0.53 | 6.40 |
| 3.00 | −1.44 | 2.31 |
| 3.10 | −1.79 | −0.30 |
| 3.20 | 0.62 | −3.16 |
| 3.30 | 6.42 | −7.04 |
| 3.40 | 6.42 | −7.65 |
| 3.50 | 0.64 | −5.07 |
| 3.60 | −2.13 | −3.22 |
| 3.70 | −0.49 | −1.55 |
| 3.80 | 3.81 | 1.54 |
| 3.90 | 5.43 | 3.27 |
| 4.00 | 1.77 | −0.10 |
| 4.10 | −1.66 | −4.08 |
| 4.20 | −2.63 | −6.13 |
| 4.30 | −2.56 | −6.23 |
| 4.40 | −2.25 | −3.90 |
| 4.50 | −1.51 | 0.38 |
| 4.60 | −0.38 | 5.33 |
| 4.70 | 0.34 | 8.98 |
| 4.80 | −0.18 | 8.85 |
| 4.90 | −1.60 | 5.55 |
| 5.00 | −3.09 | 1.73 |
| 5.10 | −4.08 | −1.05 |
| 5.20 | −3.90 | −2.08 |
| 5.30 | −1.08 | −0.44 |
| 5.40 | 4.64 | 3.70 |
| 5.50 | 7.57 | 5.41 |
| 5.60 | 3.66 | 1.21 |
| 5.70 | −0.94 | −3.76 |
| 5.80 | −2.73 | −5.24 |
| 5.90 | −3.00 | −3.42 |
| 6.00 | −2.84 | 0.05 |
| 6.10 | −2.55 | 2.63 |
| 6.20 | −1.12 | 1.74 |
| 6.30 | 3.59 | −2.68 |
| 6.40 | 9.18 | −7.43 |
| 6.50 | 8.52 | −7.47 |
| 6.60 | 4.13 | −3.54 |
| 6.70 | 1.82 | −0.81 |
| 6.80 | −0.16 | −1.12 |
| 6.90 | −2.15 | −2.11 |
| 7.00 | −2.73 | −0.22 |
| 7.10 | −2.14 | 4.44 |
| 7.20 | −1.57 | 8.52 |
| 7.30 | −2.01 | 9.28 |
| 7.40 | −3.20 | 6.67 |
| 7.50 | −4.11 | 3.08 |
| 7.60 | −3.83 | 0.43 |
| 7.70 | −2.54 | −1.21 |
| 7.80 | −2.25 | −3.53 |
| 7.90 | −3.57 | −6.05 |
| 8.00 | −4.22 | −5.30 |

### Kinetic energies and isotopes

An atom's kinetic energy K is half of its share of every mode's energy, and its mean force constant is its mass times its mean square angular frequency. K exceeds the classical 3kT/2 by an amount that, when hot, goes as the force constant over the mass, so among one element's sites the stiffest draws the heavy isotopes most. Modes too soft to count elsewhere are given their classical energy here. For a nominal isotope one unit heavier than the element's mean mass m, whether or not it has one, ln β = (K/kT − 3/2)/(m + 1), to first order in the mass. For the first site below at 300 K that is (50.415/25.852 − 1.5)/(16.00 + 1) = 26.48×10⁻³. Between two phases at equilibrium the difference of their 1000 ln β is the vibrational part of the fractionation, per thousand. In the heaviest elements the nucleus's size matters more.

| Element | Atoms | Nearest neighbour (Å) | K at 20 K (meV) | K at 300 K | K at 600 K | Force constant (N/m) | 1000 ln β at 300 K | At 600 K |
| --- | --- | --- | --- | --- | --- | --- | --- | --- |
| O | 1 | 1.931 | 35.281 | 50.415 | 83.826 | 164 | 26.48 | 7.13 |
| O | 1 | 1.841 | 35.847 | 51.132 | 84.284 | 177 | 28.11 | 7.66 |
| O | 1 | 1.901 | 37.930 | 51.965 | 84.715 | 188 | 30.01 | 8.15 |
| O | 1 | 1.930 | 38.894 | 52.606 | 85.084 | 197 | 31.47 | 8.56 |
| O | 1 | 1.874 | 37.395 | 51.932 | 84.731 | 188 | 29.93 | 8.16 |
| O | 1 | 1.890 | 38.442 | 52.452 | 85.016 | 196 | 31.12 | 8.49 |
| O | 1 | 1.898 | 39.002 | 52.788 | 85.209 | 201 | 31.88 | 8.71 |
| O | 1 | 1.917 | 36.696 | 51.641 | 84.572 | 184 | 29.27 | 7.98 |
| O | 1 | 1.834 | 39.226 | 53.159 | 85.450 | 208 | 32.72 | 8.98 |
| O | 1 | 1.891 | 36.979 | 51.463 | 84.426 | 180 | 28.86 | 7.82 |
| O | 1 | 1.903 | 37.822 | 52.166 | 84.858 | 192 | 30.46 | 8.31 |
| O | 1 | 1.855 | 38.912 | 52.816 | 85.235 | 202 | 31.94 | 8.74 |
| O | 1 | 1.822 | 39.439 | 53.088 | 85.389 | 206 | 32.56 | 8.91 |
| O | 1 | 1.927 | 36.013 | 51.138 | 84.258 | 175 | 28.13 | 7.63 |
| O | 1 | 1.845 | 37.194 | 51.707 | 84.581 | 184 | 29.42 | 7.99 |
| O | 1 | 2.037 | 38.036 | 51.476 | 84.340 | 176 | 28.89 | 7.72 |
| O | 1 | 1.910 | 34.592 | 49.778 | 83.435 | 153 | 25.03 | 6.69 |
| O | 1 | 1.918 | 38.855 | 52.255 | 84.820 | 190 | 30.67 | 8.27 |
| O | 1 | 1.919 | 35.237 | 50.368 | 83.784 | 162 | 26.37 | 7.09 |
| O | 1 | 1.847 | 36.794 | 52.080 | 84.868 | 193 | 30.27 | 8.32 |
| O | 1 | 1.989 | 36.190 | 50.758 | 83.968 | 167 | 27.26 | 7.30 |
| O | 1 | 1.958 | 36.159 | 50.722 | 83.955 | 167 | 27.18 | 7.28 |
| O | 1 | 1.804 | 37.692 | 52.607 | 85.179 | 201 | 31.47 | 8.67 |
| O | 1 | 1.951 | 35.615 | 50.353 | 83.748 | 161 | 26.34 | 7.04 |
| O | 1 | 1.866 | 37.176 | 51.597 | 84.510 | 182 | 29.17 | 7.91 |
| O | 1 | 1.848 | 38.128 | 52.472 | 85.054 | 197 | 31.16 | 8.53 |
| O | 1 | 1.862 | 39.568 | 53.072 | 85.358 | 205 | 32.53 | 8.88 |
| Ti | 1 | 1.855 | 29.623 | 47.422 | 82.146 | 356 | 6.84 | 1.82 |
| Ti | 1 | 1.845 | 28.675 | 46.907 | 81.861 | 334 | 6.43 | 1.70 |
| Ti | 1 | 1.910 | 27.191 | 46.059 | 81.392 | 297 | 5.76 | 1.52 |
| Ti | 1 | 1.822 | 28.207 | 46.659 | 81.740 | 325 | 6.24 | 1.66 |
| Ti | 1 | 1.804 | 28.809 | 46.865 | 81.844 | 333 | 6.40 | 1.70 |
| Ti | 1 | 1.848 | 29.527 | 47.372 | 82.123 | 355 | 6.80 | 1.81 |
| Ti | 1 | 1.841 | 28.360 | 46.752 | 81.782 | 328 | 6.31 | 1.67 |
| Ti | 1 | 1.866 | 30.134 | 47.601 | 82.245 | 364 | 6.98 | 1.86 |
| Ti | 1 | 1.834 | 29.797 | 47.394 | 82.131 | 355 | 6.82 | 1.81 |
| Sr | 1 | 2.525 | 12.602 | 40.379 | 78.373 | 114 | 0.70 | 0.18 |
| Sr | 1 | 2.539 | 12.741 | 40.416 | 78.391 | 117 | 0.71 | 0.18 |
| Sr | 1 | 2.498 | 13.542 | 40.615 | 78.493 | 131 | 0.80 | 0.20 |
| Sr | 1 | 2.550 | 12.761 | 40.419 | 78.393 | 117 | 0.72 | 0.18 |
| Sr | 1 | 2.588 | 13.150 | 40.494 | 78.431 | 123 | 0.75 | 0.19 |
| Hg | 1 | 2.168 | 8.162 | 39.647 | 78.002 | 143 | 0.17 | 0.04 |
| Hg | 1 | 2.264 | 7.254 | 39.391 | 77.868 | 100 | 0.12 | 0.03 |
| Hg | 1 | 2.179 | 8.001 | 39.603 | 77.979 | 136 | 0.16 | 0.04 |
| Pb | 1 | 2.409 | 7.112 | 39.397 | 77.874 | 105 | 0.12 | 0.03 |

## Limits

As a test, six supercells were drawn from the harmonic phonons' own distribution of displacements, with zero-point motion. This is the rms force that the harmonic constants miss in them, as a share of the whole, at the first of 100, 300 and 600 K where it passes 40%. The test's supercell is smaller than the phonons', and has harmonic constants of its own. A large share need not shift an element's mean frequency much.

| T (K) | All atoms of ordering F3-13 | O | Ti | Sr | Hg | Pb |
| --- | --- | --- | --- | --- | --- | --- |
| 600 | 42% | 39% | 47% | 36% | 44% | 56% |

| T (K) | All atoms of ordering F3-1 | O | Ti | Sr | Hg | Pb |
| --- | --- | --- | --- | --- | --- | --- |
| 600 | 44% | 40% | 49% | 37% | 44% | 45% |

The motion is harmonic, so the peaks are symmetric. These values have no error bar of their own. With the force constants interpolated between the supercell's own wave vectors, ordering F3-13 has imaginary modes down to 0.87i THz, which are left out of any sum that meets them. At q = (1/5, 1/5, 2/5) in the conventional cell's reciprocal axes, interpolation gives 0.87i THz, and a supercell that holds that wave vector gives 1.28 THz. So that mode is an artefact of the interpolation. False softness tends to overstate the atoms' thermal motion, and makes other values that hang on the lowest modes less sure. With the force constants interpolated between the supercell's own wave vectors, ordering F3-1 has imaginary modes down to 0.88i THz, which are left out of any sum that meets them. At q = (1/21, 1/7, 1/7) in the conventional cell's reciprocal axes, interpolation gives 0.88i THz, and a supercell that holds that wave vector gives 0.67 THz. So that mode is an artefact of the interpolation. False softness tends to overstate the atoms' thermal motion, and makes other values that hang on the lowest modes less sure. In ordering F3-13 42% of the rms force at 600 K isn't harmonic, so its values at that temperature and above are rough. In ordering F3-1 44% of the rms force at 600 K isn't harmonic, so its values at that temperature and above are rough. No separate long-range electric term is added to the phonons, so the splitting of longitudinal from transverse optical modes is missing at Γ and rough near it. Neutrons are strongly absorbed by natural Hg, and that absorption is left out.
